# Inelastic neutron scattering: Ce2CuSi3S9F, polymorph S58

The nominal charges in Ce2CuSi3S9F are Ce +3, Cu +1, Si +4, S -2 and F -1.

The phonons here are calculated in the learned interatomic potential that was used for the structure search.

A neutron that creates a phonon loses that phonon's energy, so the scattering at each momentum transfer Q maps the spectrum. For one mode of angular frequency ω and eigenvector e, the strength is |Σ b·exp(−Q·U·Q/2)·(Q·e)/√m|²·(n + 1)·ħ/(2ω). Σ runs over the primitive cell's N atoms, b is the natural element's coherent scattering length in pymatgen's table, U the atom's mean square displacement, m its mass and n the mode's occupation. The dynamical matrix is taken at Q with the atoms' positions in its phases, so e already holds the phase factor through which the atoms interfere. S(Q, E) is the sum of the strengths in an energy bin, averaged over the directions of Q, and divided by N and by the bin's width. Modes under 0.1 THz are left out.

## Polymorph S58

The phonons are the learned potential's, from a supercell of 1856 atoms. In each of 40 shells of Q, 0.25 1/Å thick, 100 vectors were drawn at random. The table gives S(Q, E) in thousandths of fm² per meV and atom, averaged over ranges of Q in 1/Å. Empty rows are skipped. Below the optical modes the scattering comes from few of the vectors, and is the least sure. Warming fills the low modes, but its thermal factor also weakens every one-phonon line, so the warm spectrum can lie under the cold one at high energies.

| Energy (meV) | 20 K, Q 0 to 2 | 20 K, Q 2 to 4 | 20 K, Q 4 to 6 | 20 K, Q 6 to 8 | 20 K, Q 8 to 10 | 300 K, Q 2 to 10 |
| --- | --- | --- | --- | --- | --- | --- |
| 0.0 to 2.6 | 0.4 | 5.2 | 9.4 | 34.5 | 42.7 | 108.2 |
| 2.6 to 5.2 | 1.8 | 20.9 | 51.3 | 97.5 | 139.7 | 226.4 |
| 5.2 to 7.8 | 2.9 | 27.3 | 67.0 | 124.0 | 183.9 | 194.5 |
| 7.8 to 10.4 | 3.4 | 29.7 | 74.3 | 133.9 | 197.2 | 157.8 |
| 10.4 to 13.0 | 1.9 | 14.6 | 37.2 | 65.8 | 97.2 | 64.2 |
| 13.0 to 15.7 | 2.2 | 15.6 | 40.3 | 71.1 | 100.1 | 59.5 |
| 15.7 to 18.3 | 1.4 | 10.1 | 25.5 | 47.9 | 67.8 | 37.7 |
| 18.3 to 20.9 | 0.9 | 7.1 | 19.4 | 34.4 | 51.6 | 27.2 |
| 20.9 to 23.5 | 0.7 | 5.1 | 13.0 | 23.7 | 35.6 | 18.0 |
| 23.5 to 26.1 | 0.9 | 6.6 | 16.2 | 29.7 | 44.4 | 20.5 |
| 26.1 to 28.7 | 0.8 | 6.0 | 14.5 | 26.3 | 39.4 | 17.0 |
| 28.7 to 31.3 | 0.5 | 4.2 | 9.7 | 18.5 | 27.2 | 11.6 |
| 31.3 to 33.9 | 0.5 | 4.3 | 10.0 | 19.1 | 26.6 | 10.6 |
| 33.9 to 36.5 | 0.8 | 6.1 | 15.4 | 26.6 | 38.9 | 14.2 |
| 36.5 to 39.1 | 0.4 | 2.9 | 7.6 | 12.8 | 19.6 | 6.8 |
| 39.1 to 41.7 | 0.0 | 0.1 | 0.4 | 0.6 | 0.9 | 0.3 |
| 41.7 to 44.3 | 0.2 | 1.0 | 2.9 | 5.3 | 7.2 | 2.4 |
| 44.3 to 47.0 | 0.0 | 0.1 | 0.4 | 0.5 | 0.9 | 0.3 |
| 47.0 to 49.6 | 0.1 | 0.8 | 2.0 | 3.7 | 5.5 | 2.0 |
| 49.6 to 52.2 | 0.0 | 0.2 | 0.5 | 0.8 | 1.4 | 0.5 |
| 52.2 to 54.8 | 0.1 | 0.5 | 1.5 | 2.7 | 4.1 | 1.5 |
| 54.8 to 57.4 | 0.2 | 0.6 | 2.0 | 2.8 | 5.0 | 1.6 |
| 57.4 to 60.0 | 0.3 | 1.4 | 4.4 | 6.9 | 10.9 | 3.8 |
| 60.0 to 62.6 | 0.0 | 0.0 | 0.0 | 0.0 | 0.0 | 0.0 |
| 62.6 to 65.2 | 0.2 | 0.9 | 3.0 | 4.9 | 7.3 | 2.8 |
| 65.2 to 67.8 | 0.2 | 1.0 | 3.1 | 4.8 | 7.7 | 2.7 |
| 67.8 to 70.4 | 0.3 | 1.4 | 4.3 | 6.8 | 10.7 | 3.8 |
| 70.4 to 73.0 | 0.4 | 1.4 | 4.8 | 6.9 | 12.0 | 4.1 |
| 73.0 to 75.7 | 0.3 | 1.4 | 4.3 | 6.8 | 11.2 | 3.8 |
| 75.7 to 78.3 | 0.1 | 0.3 | 0.9 | 1.4 | 2.1 | 0.8 |
| 107.0 to 109.6 | 0.1 | 0.6 | 1.0 | 2.4 | 2.6 | 0.9 |
| 109.6 to 112.2 | 0.2 | 1.5 | 2.3 | 6.0 | 6.9 | 2.2 |

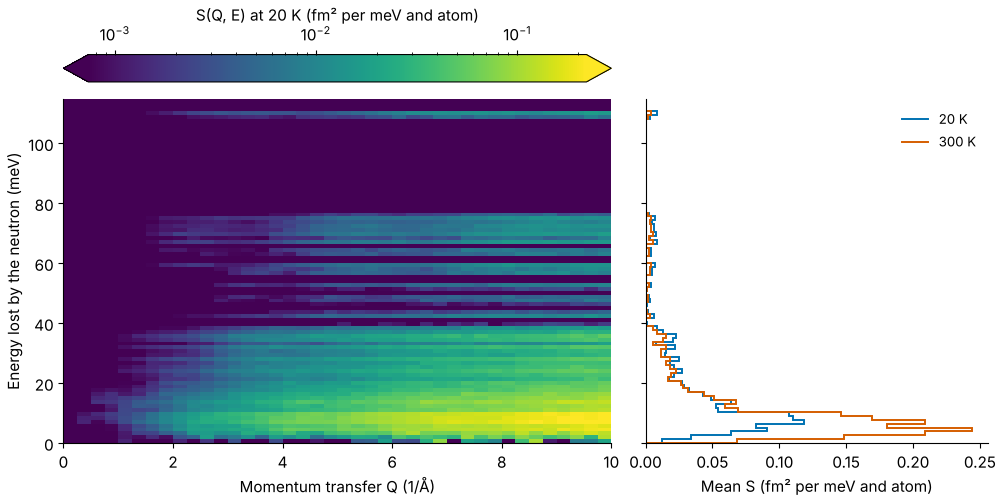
The coherent one-phonon scattering by a powder of S58 at 20 K (left, on a logarithmic scale), and its mean over Q from 2 to 10 1/Å at two temperatures (right). The speckle comes from sampling 100 vectors in each shell of Q.

These are the peaks of the mean spectrum at 20 K. A peak is a bin, 1.30 meV wide, that stands over three combined standard errors above the dip between it and any higher one. The search starts after the first bin that lies wholly above 0.1 THz, and at most the ten highest are listed.

| Energy (meV) | THz | S (fm² per meV and atom) | Standard error of S over ten batches of directions |
| --- | --- | --- | --- |
| 4.6 | 1.10 | 0.0910 | ±0.0019 |
| 7.2 | 1.73 | 0.1182 | ±0.0015 |
| 13.7 | 3.31 | 0.0642 | ±0.0009 |
| 24.1 | 5.83 | 0.0271 | ±0.0005 |
| 28.0 | 6.78 | 0.0248 | ±0.0003 |
| 32.0 | 7.73 | 0.0223 | ±0.0003 |
| 35.9 | 8.67 | 0.0230 | ±0.0003 |
| 67.2 | 16.24 | 0.0083 | ±0.0001 |
| 69.8 | 16.87 | 0.0081 | ±0.0002 |
| 110.2 | 26.65 | 0.0083 | ±0.0003 |

## Limits

As a test, six supercells were drawn from the harmonic phonons' own distribution of displacements, with zero-point motion. This is the rms force that the harmonic constants miss in them, as a share of the whole, at the first of 100, 300 and 600 K where it passes 40%. The test's supercell is smaller than the phonons', and has harmonic constants of its own. A large share need not shift an element's mean frequency much.

| T (K) | All atoms of S58 | F | Si | S | Cu | Ce |
| --- | --- | --- | --- | --- | --- | --- |
| 600 | 37% | 41% | 31% | 36% | 44% | 48% |

The bars cover the sampling alone. Incoherent scattering, absorption, scattering by several phonons and the modes' widths are left out, as is which Q and E an instrument can reach. For Ce in S58 48% of the rms force isn't harmonic at 600 K, so that element's motion is rough from there. No separate long-range electric term is added to the phonons, so the splitting of longitudinal from transverse optical modes is missing at Γ and rough near it. The potential has no spins, and magnetic scattering is left out.
